# Inelastic neutron scattering: Dy3V3Pb2F32, polymorph F1

The nominal charges in Dy3V3Pb2F32 are Dy +3, V +5, Pb +4 and F -1.

The phonons here are calculated in the learned interatomic potential that was used for the structure search.

A neutron that creates a phonon loses that phonon's energy, so the scattering at each momentum transfer Q maps the spectrum. For one mode of angular frequency ω and eigenvector e, the strength is |Σ b·exp(−Q·U·Q/2)·(Q·e)/√m|²·(n + 1)·ħ/(2ω). Σ runs over the primitive cell's N atoms, b is the natural element's coherent scattering length in pymatgen's table, U the atom's mean square displacement, m its mass and n the mode's occupation. The dynamical matrix is taken at Q with the atoms' positions in its phases, so e already holds the phase factor through which the atoms interfere. S(Q, E) is the sum of the strengths in an energy bin, averaged over the directions of Q, and divided by N and by the bin's width. Modes under 0.1 THz are left out.

Polymorph F1's values are those of ordering F1-1 (P1, 40 atoms) alone. It stands for 100% of the weight at 300 K, which is its own and that of any other orderings that weren't calculated and are assigned to it. It is periodic, so disorder among the sites isn't included.

## Polymorph F1

The phonons are the learned potential's, from a supercell of 400 atoms. In each of 40 shells of Q, 0.25 1/Å thick, 100 vectors were drawn at random. The table gives S(Q, E) in thousandths of fm² per meV and atom, averaged over ranges of Q in 1/Å. Empty rows are skipped. Below the optical modes the scattering comes from few of the vectors, and is the least sure. Warming fills the low modes, but its thermal factor also weakens every one-phonon line, so the warm spectrum can lie under the cold one at high energies.

| Energy (meV) | 20 K, Q 0 to 2 | 20 K, Q 2 to 4 | 20 K, Q 4 to 6 | 20 K, Q 6 to 8 | 20 K, Q 8 to 10 | 300 K, Q 2 to 10 |
| --- | --- | --- | --- | --- | --- | --- |
| 0.0 to 2.6 | 1.4 | 9.5 | 46.1 | 80.2 | 152.6 | 395.3 |
| 2.6 to 5.3 | 4.0 | 51.6 | 103.8 | 218.7 | 317.9 | 556.7 |
| 5.3 to 7.9 | 4.3 | 66.2 | 141.2 | 262.0 | 372.9 | 437.6 |
| 7.9 to 10.5 | 3.6 | 59.4 | 132.7 | 231.0 | 335.6 | 304.4 |
| 10.5 to 13.1 | 3.2 | 53.0 | 127.0 | 214.8 | 308.8 | 236.5 |
| 13.1 to 15.8 | 2.8 | 44.9 | 104.6 | 182.9 | 263.1 | 174.2 |
| 15.8 to 18.4 | 2.5 | 34.2 | 83.0 | 144.6 | 202.6 | 125.2 |
| 18.4 to 21.0 | 2.2 | 30.6 | 73.4 | 129.6 | 181.8 | 99.5 |
| 21.0 to 23.7 | 1.8 | 23.6 | 56.6 | 95.5 | 140.0 | 66.7 |
| 23.7 to 26.3 | 2.0 | 21.5 | 55.0 | 92.3 | 131.0 | 58.2 |
| 26.3 to 28.9 | 2.3 | 19.6 | 51.0 | 86.5 | 121.8 | 51.6 |
| 28.9 to 31.5 | 2.4 | 16.0 | 42.1 | 71.6 | 108.5 | 44.7 |
| 31.5 to 34.2 | 1.5 | 8.6 | 22.7 | 41.4 | 55.3 | 23.9 |
| 34.2 to 36.8 | 1.8 | 9.1 | 23.6 | 40.6 | 60.5 | 23.2 |
| 36.8 to 39.4 | 3.7 | 14.2 | 37.3 | 67.1 | 95.7 | 31.6 |
| 39.4 to 42.0 | 5.0 | 17.2 | 45.2 | 84.5 | 116.1 | 35.1 |
| 42.0 to 44.7 | 3.0 | 8.6 | 24.4 | 43.8 | 62.4 | 19.5 |
| 47.3 to 49.9 | 0.3 | 2.2 | 6.0 | 10.6 | 14.9 | 5.7 |
| 49.9 to 52.6 | 0.8 | 5.5 | 15.6 | 26.3 | 37.2 | 13.6 |
| 52.6 to 55.2 | 0.4 | 3.4 | 9.0 | 15.5 | 23.7 | 8.1 |
| 55.2 to 57.8 | 1.1 | 6.6 | 17.1 | 30.8 | 45.2 | 15.6 |
| 57.8 to 60.4 | 0.4 | 2.2 | 6.0 | 9.9 | 15.5 | 5.1 |
| 60.4 to 63.1 | 0.5 | 2.5 | 7.4 | 11.9 | 17.5 | 6.3 |
| 63.1 to 65.7 | 0.5 | 2.5 | 7.2 | 12.3 | 17.6 | 6.3 |
| 65.7 to 68.3 | 0.5 | 2.2 | 6.3 | 10.7 | 16.5 | 5.4 |
| 68.3 to 71.0 | 0.3 | 1.3 | 3.1 | 5.8 | 7.4 | 2.7 |
| 71.0 to 73.6 | 0.6 | 2.1 | 5.7 | 10.3 | 14.9 | 5.1 |
| 73.6 to 76.2 | 0.5 | 1.5 | 4.3 | 7.4 | 10.4 | 3.5 |
| 76.2 to 78.8 | 0.5 | 1.7 | 4.5 | 7.9 | 12.6 | 3.8 |
| 78.8 to 81.5 | 0.1 | 0.5 | 1.4 | 2.4 | 3.4 | 1.0 |
| 81.5 to 84.1 | 0.1 | 0.6 | 1.3 | 2.2 | 3.3 | 0.9 |
| 84.1 to 86.7 | 0.1 | 0.5 | 1.4 | 2.5 | 3.7 | 0.9 |
| 89.4 to 92.0 | 0.1 | 0.5 | 1.4 | 2.4 | 3.7 | 0.9 |
| 92.0 to 94.6 | 0.4 | 2.2 | 5.9 | 10.2 | 14.8 | 3.7 |
| 94.6 to 97.2 | 0.2 | 1.3 | 3.2 | 5.8 | 7.9 | 2.1 |
| 97.2 to 99.9 | 0.1 | 0.8 | 1.9 | 3.2 | 4.5 | 1.1 |
| 99.9 to 102.5 | 0.1 | 0.6 | 1.5 | 2.6 | 3.7 | 0.9 |
| 102.5 to 105.1 | 0.0 | 0.3 | 0.7 | 1.2 | 1.9 | 0.5 |

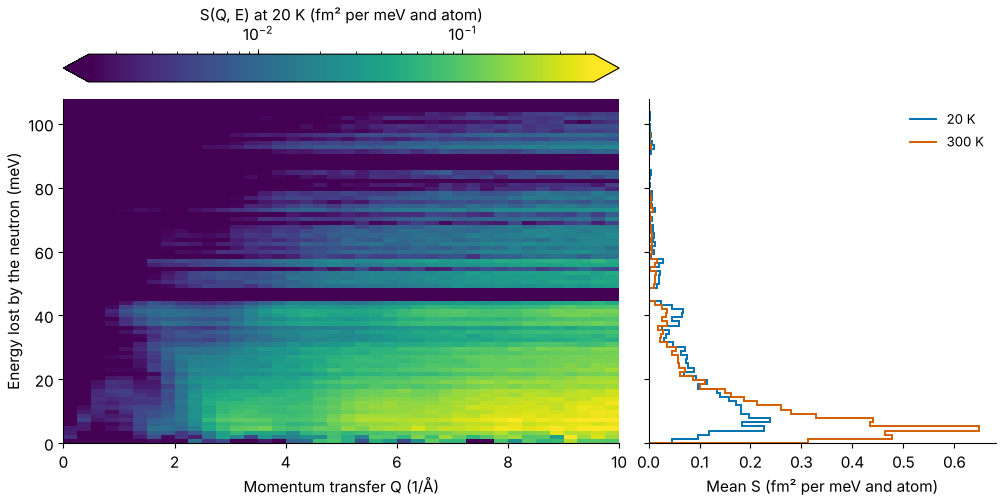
The coherent one-phonon scattering by a powder of F1 at 20 K (left, on a logarithmic scale), and its mean over Q from 2 to 10 1/Å at two temperatures (right). The speckle comes from sampling 100 vectors in each shell of Q.

These are the peaks of the mean spectrum at 20 K. A peak is a bin, 1.31 meV wide, that stands over three combined standard errors above the dip between it and any higher one. The search starts after the first bin that lies wholly above 0.1 THz, and at most the ten highest are listed.

| Energy (meV) | THz | S (fm² per meV and atom) | Standard error of S over ten batches of directions |
| --- | --- | --- | --- |
| 4.6 | 1.11 | 0.2266 | ±0.0042 |
| 7.2 | 1.75 | 0.2383 | ±0.0040 |
| 19.1 | 4.61 | 0.1143 | ±0.0012 |
| 23.0 | 5.56 | 0.0885 | ±0.0013 |
| 29.6 | 7.15 | 0.0717 | ±0.0006 |
| 34.8 | 8.42 | 0.0401 | ±0.0007 |
| 37.5 | 9.06 | 0.0604 | ±0.0006 |
| 41.4 | 10.01 | 0.0667 | ±0.0007 |
| 53.2 | 12.87 | 0.0223 | ±0.0002 |
| 57.2 | 13.82 | 0.0284 | ±0.0003 |

## Limits

As a test, six supercells were drawn from the harmonic phonons' own distribution of displacements, with zero-point motion. This is the rms force that the harmonic constants miss in them, as a share of the whole, at the first of 100, 300 and 600 K where it passes 40%. A large share need not shift an element's mean frequency much.

| T (K) | All atoms of F1 | F | V | Dy | Pb |
| --- | --- | --- | --- | --- | --- |
| 600 | 47% | 49% | 39% | 39% | 55% |

The bars cover the sampling alone. Incoherent scattering, absorption, scattering by several phonons and the modes' widths are left out, as is which Q and E an instrument can reach. In F1 47% of the rms force at 600 K isn't harmonic, so its values at that temperature and above are rough. No separate long-range electric term is added to the phonons, so the splitting of longitudinal from transverse optical modes is missing at Γ and rough near it. Neutrons are strongly absorbed by natural Dy, and that absorption is left out.
